# The search for the structures of YbVPSe2NO13

The nominal charges in YbVPSe2NO13 are Yb +3, V +5, P +5, Se +4, N +5 and O -2. A search relaxed 32650 starts, in cells of up to 57 atoms, and found 4075 distinct states, numbered from the lowest. These energies come from a learned interatomic potential, not from DFT, and are for static structures at zero pressure. They are in meV per atom above the lowest state. A structure is given by its space group, its conventional cell in Å and degrees, and one atom of each site, with its Wyckoff position and fractional coordinates. Wave vectors and meshes refer to the primitive cell that was calculated, which isn't always the one printed. An atom's neighbours are those within 1.2 times the distance of its nearest, with each distance scaled by the two atoms' covalent radii, and any within the sum of those radii.

## The course of the search

Of the states, 7 lie within 5 meV/atom of the lowest, 36 within 10, 285 within 25, 1358 within 50 and 2602 within 100. After the first search, 3 more lineages each began from starts of their own, and then all were merged. Before the merger the first search ended at 0.0 meV/atom, and the others at +7.3, +5.4 and +6.7. No start reached the lowest state directly: it came from changing or reordering another, so a lower state may well exist. Within 50 meV/atom of it, starts reached 1352 states, 957 of them only once and 94 twice. By the Chao1 estimate about 4815 more in that range were missed.

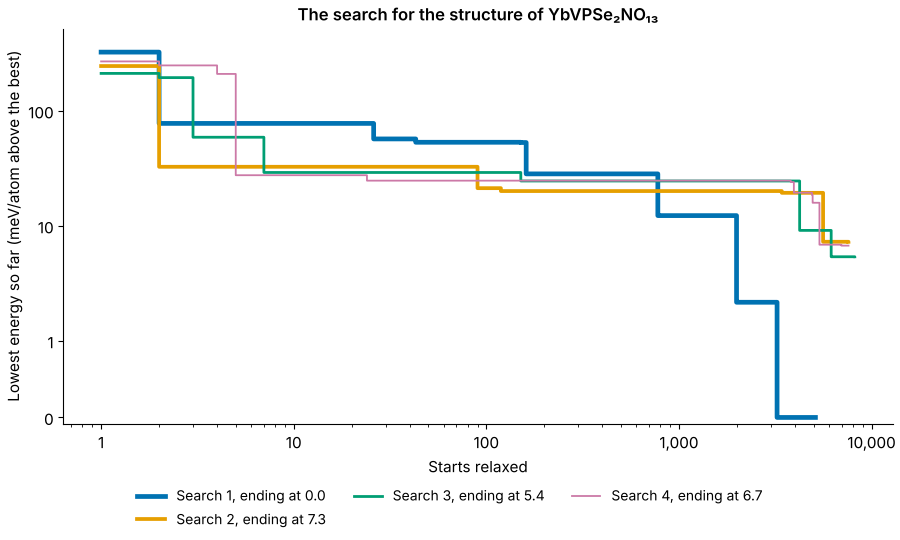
The lowest energy against the number of starts in 4 independent searches, which ended at 0.0, 7.3, 5.4 and 6.7 meV/atom above the lowest state. They were then merged, and 3,960 more starts, not shown, found nothing lower. The energy axis is linear up to 1 meV/atom and logarithmic above.

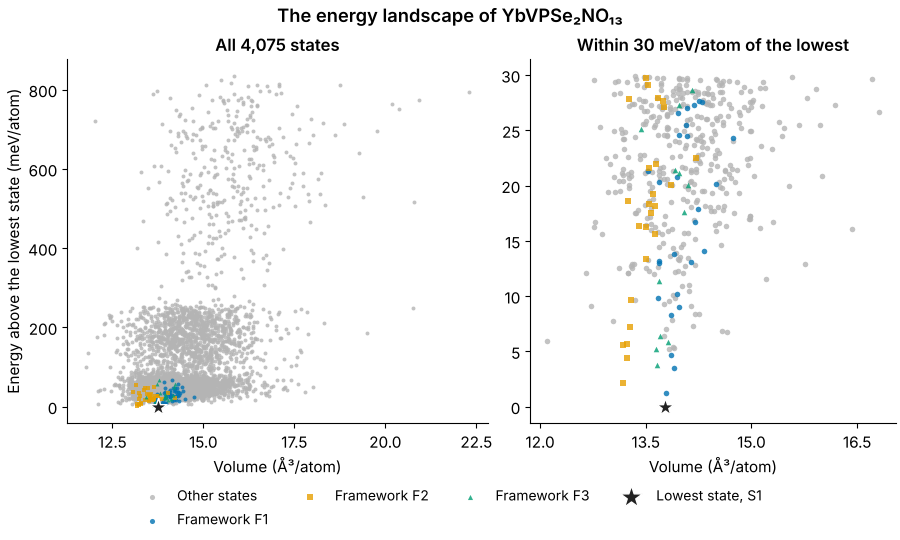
The energy and volume of the 4,075 states that the search relaxed fully, of which 452 lie within 30 meV/atom of the lowest. The lowest, S1, has space group P1 and 13.77 Å³/atom. Only the lower starts were followed to the end, so high states are under-counted. A framework's colour marks any state that loosely matches its geometry, in a cell of any size.

## The low-lying structures

S1, with 19 atoms in the cell that was calculated:
P1; a 5.117, b 7.033, c 7.757, α 90.3, β 106.8, γ 101.2
Yb 0.548 0.379 0.056
V 0.815 0.879 0.479
P 0.141 0.268 0.349
Se 0.881 0.048 0.874
Se 0.620 0.475 0.624
N 0.447 0.749 0.156
O 0.748 0.043 0.628
O 0.641 0.543 0.831
O 0.283 0.645 0.027
O 0.073 0.802 0.602
O 0.947 0.396 0.258
O 0.981 0.059 0.345
O 0.391 0.281 0.281
O 0.536 0.671 0.510
O 0.270 0.339 0.560
O 0.618 0.115 0.924
O 0.112 0.253 0.901
O 0.690 0.705 0.223
O 0.398 0.888 0.229
Yb has 7 O at 2.17–2.50 Å; V has 4 O at 1.58–1.90 Å; P has 4 O at 1.50–1.61 Å; Se has 3 O at 1.64–1.83 Å; N has 3 O at 1.22–1.30 Å.
Volume 13.77 Å³/atom. Energy 0.0 meV/atom.
By those neighbours, no two Yb share an anion; no two V share an anion; no two P share an anion; no two Se share an anion; no two N share an anion. All the bonds between cations and anions together form a three-dimensional network.

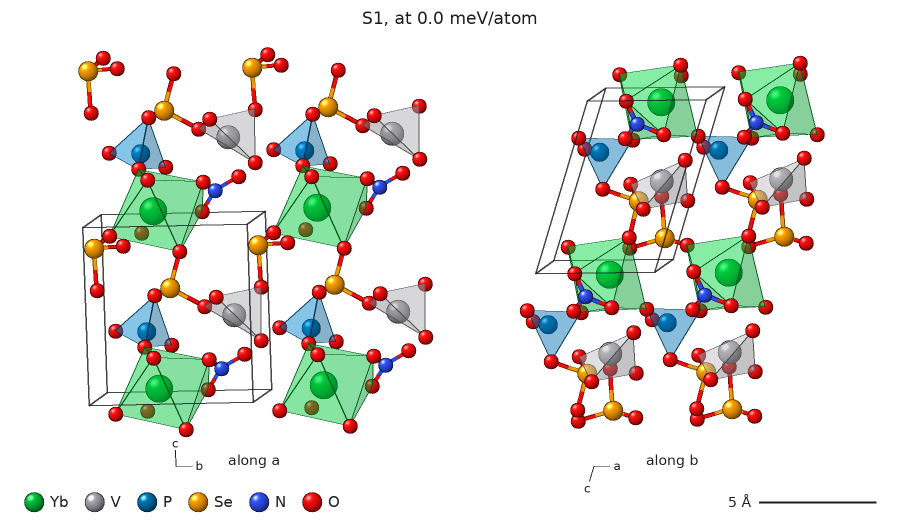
S1, at 0.0 meV/atom, seen along a (left) and along b (right), with its conventional cell outlined. Polyhedra are drawn round Yb, V and P.

S2, with 38 atoms in the cell that was calculated:
P1; a 5.122, b 7.053, c 14.926, α 84.8, β 87.0, γ 77.6
Yb 0.284 0.382 0.972
Yb 0.787 0.368 0.475
V 0.248 0.874 0.766
V 0.728 0.876 0.265
P 0.874 0.272 0.828
P 0.340 0.267 0.330
Se 0.376 0.033 0.566
Se 0.498 0.460 0.693
Se 0.840 0.048 0.066
Se 0.029 0.487 0.184
N 0.493 0.731 0.923
N 0.936 0.741 0.427
O 0.388 0.033 0.689
O 0.571 0.524 0.588
O 0.966 0.243 0.040
O 0.030 0.812 0.711
O 0.267 0.704 0.895
O 0.045 0.064 0.837
O 0.603 0.286 0.873
O 0.531 0.658 0.745
O 0.821 0.319 0.722
O 0.662 0.100 0.539
O 0.151 0.237 0.550
O 0.596 0.615 0.985
O 0.585 0.864 0.885
O 0.847 0.047 0.187
O 0.147 0.565 0.087
O 0.029 0.635 0.493
O 0.531 0.796 0.208
O 0.478 0.391 0.379
O 0.499 0.056 0.333
O 0.051 0.282 0.359
O 0.034 0.676 0.247
O 0.336 0.341 0.224
O 0.032 0.411 0.856
O 0.516 0.128 0.053
O 0.731 0.697 0.391
O 0.023 0.878 0.391
Yb has 7 O at 2.16–2.55 Å; V has 5 O at 1.57–2.17 Å, not counting any longer bonds; P has 4 O at 1.50–1.61 Å; Se has 3 O at 1.64–1.83 Å; N has 3 O at 1.22–1.31 Å.
Volume 13.79 Å³/atom. Energy +1.2 meV/atom.
By those neighbours, no two Yb share an anion; no two V share an anion; no two P share an anion; no two Se share an anion; no two N share an anion. All the bonds between cations and anions together form a three-dimensional network.

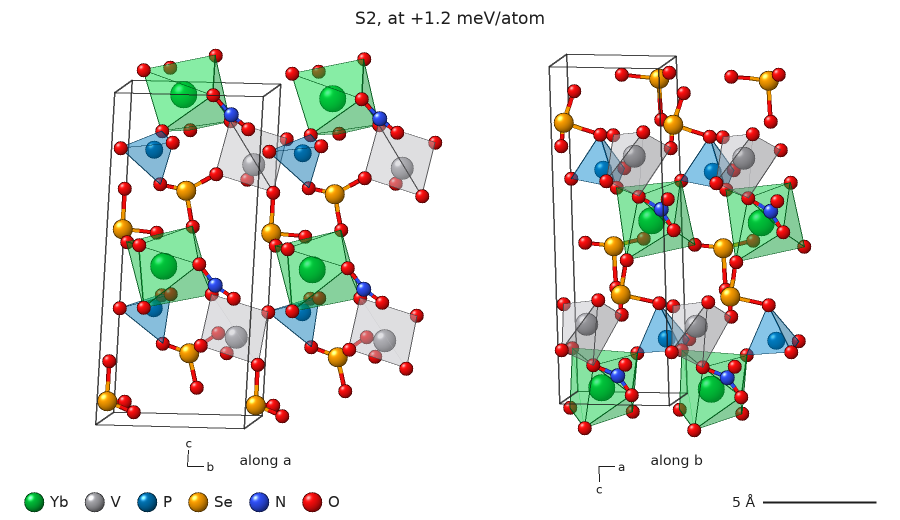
S2, at +1.2 meV/atom, seen along a (left) and along b (right), with its conventional cell outlined. Polyhedra are drawn round Yb, V and P.

S3, with 19 atoms in the cell that was calculated:
P1; a 4.704, b 6.868, c 8.301, α 94.5, β 104.6, γ 102.9
Yb 0.688 0.320 0.111
V 0.368 0.859 0.676
P 0.864 0.666 0.865
Se 0.036 0.206 0.720
Se 0.920 0.867 0.208
N 0.263 0.349 0.362
O 0.023 0.375 0.390
O 0.885 0.465 0.924
O 0.114 0.035 0.589
O 0.706 0.637 0.197
O 0.387 0.774 0.499
O 0.243 0.304 0.204
O 0.011 0.711 0.725
O 0.533 0.675 0.811
O 0.495 0.362 0.470
O 0.286 0.200 0.897
O 0.709 0.056 0.762
O 0.038 0.840 0.017
O 0.673 0.004 0.151
Yb has 7 O at 2.19–2.56 Å; V has 5 O at 1.57–1.94 Å, not counting any longer bonds; P has 4 O at 1.51–1.58 Å; Se has 3 O at 1.64–1.81 Å; N has 3 O at 1.21–1.30 Å.
Volume 13.18 Å³/atom. Energy +2.2 meV/atom.
By those neighbours, the Yb polyhedra share corners with one another and form chains; no two V share an anion; no two P share an anion; no two Se share an anion; no two N share an anion. All the bonds between cations and anions together form sheets.

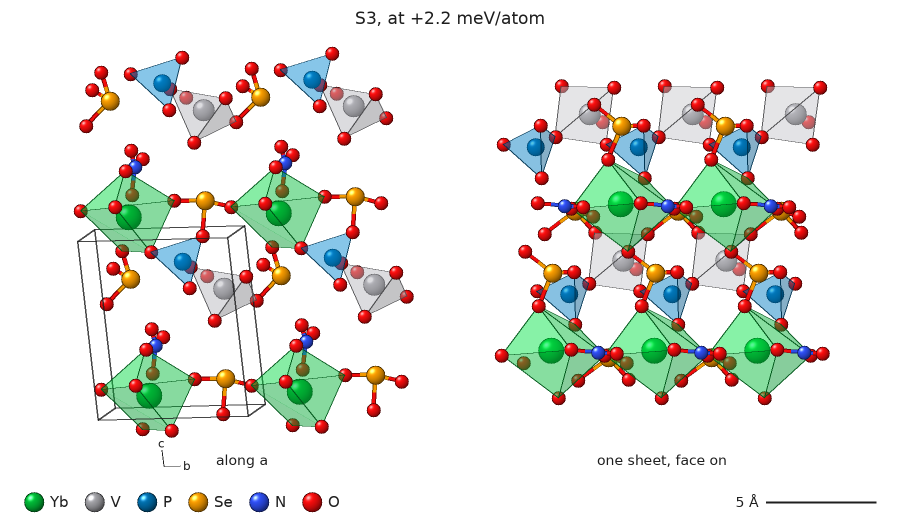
S3, at +2.2 meV/atom, seen along a (left) and as one sheet, face on (right), with its conventional cell outlined. Polyhedra are drawn round Yb, V and P.

S4, with 19 atoms in the cell that was calculated:
P1; a 5.128, b 7.144, c 7.786, α 91.3, β 106.4, γ 104.2
Yb 0.553 0.360 0.073
V 0.800 0.858 0.483
P 0.109 0.255 0.361
Se 0.885 0.024 0.885
Se 0.606 0.462 0.650
N 0.395 0.704 0.166
O 0.074 0.799 0.586
O 0.589 0.539 0.845
O 0.231 0.585 0.042
O 0.757 0.020 0.642
O 0.926 0.391 0.301
O 0.924 0.046 0.339
O 0.340 0.271 0.275
O 0.531 0.645 0.526
O 0.259 0.305 0.574
O 0.792 0.219 0.936
O 0.226 0.103 0.914
O 0.650 0.682 0.228
O 0.338 0.835 0.240
Yb has 7 O at 2.17–2.54 Å; V has 5 O at 1.57–2.16 Å, not counting any longer bonds; P has 4 O at 1.50–1.61 Å; Se has 3 O at 1.64–1.82 Å; N has 3 O at 1.22–1.31 Å.
Volume 13.90 Å³/atom. Energy +3.5 meV/atom.
By those neighbours, no two Yb share an anion; no two V share an anion; no two P share an anion; no two Se share an anion; no two N share an anion. All the bonds between cations and anions together form a three-dimensional network.

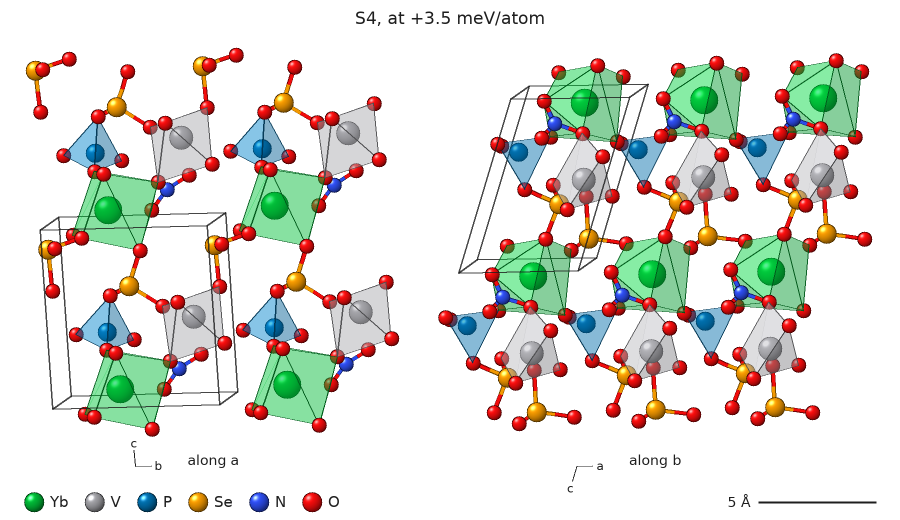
S4, at +3.5 meV/atom, seen along a (left) and along b (right), with its conventional cell outlined. Polyhedra are drawn round Yb, V and P.

S5, with 38 atoms in the cell that was calculated:
P1; a 4.950, b 10.393, c 10.854, α 108.0, β 97.2, γ 97.1
Yb 0.683 0.135 0.505
Yb 0.017 0.608 0.057
V 0.940 0.833 0.604
V 0.216 0.204 0.015
P 0.374 0.785 0.415
P 0.685 0.272 0.856
Se 0.736 0.139 0.164
Se 0.799 0.579 0.732
Se 0.509 0.831 0.810
Se 0.489 0.505 0.241
N 0.231 0.285 0.524
N 0.573 0.773 0.094
O 0.298 0.880 0.705
O 0.037 0.344 0.555
O 0.093 0.755 0.453
O 0.476 0.653 0.737
O 0.919 0.979 0.586
O 0.452 0.927 0.412
O 0.809 0.885 0.772
O 0.192 0.154 0.495
O 0.674 0.215 0.710
O 0.592 0.744 0.505
O 0.711 0.159 0.318
O 0.933 0.642 0.628
O 0.462 0.342 0.521
O 0.057 0.225 0.179
O 0.388 0.841 0.118
O 0.389 0.246 0.886
O 0.550 0.264 0.138
O 0.786 0.556 0.206
O 0.803 0.424 0.910
O 0.259 0.445 0.101
O 0.508 0.647 0.023
O 0.356 0.678 0.273
O 0.863 0.193 0.926
O 0.980 0.676 0.879
O 0.225 0.045 0.979
O 0.825 0.820 0.136
Yb has 7 or 8 O at 2.12–2.54 Å (uncounted ones from 2.60); V has 5 or 6 O at 1.58–2.07 Å, not counting any longer bonds; P has 4 O at 1.49–1.59 Å; Se has 3 O at 1.63–1.94 Å; N has 3 O at 1.23–1.28 Å.
Volume 13.65 Å³/atom. Energy +3.8 meV/atom.
By those neighbours, the Yb polyhedra share corners with one another and form isolated groups and chains; no two V share an anion; no two P share an anion; the Se polyhedra share corners with one another and form isolated groups; no two N share an anion. All the bonds between cations and anions together form a three-dimensional network.

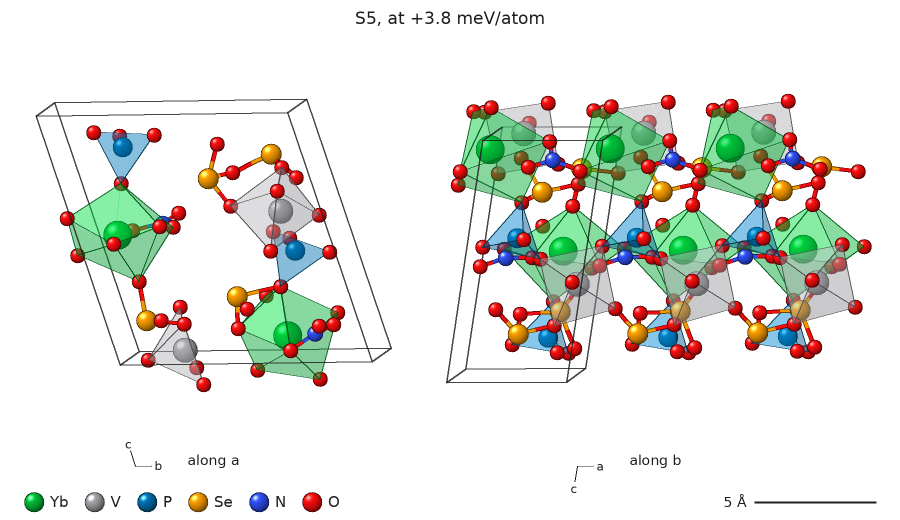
S5, at +3.8 meV/atom, seen along a (left) and along b (right), with its conventional cell outlined. Polyhedra are drawn round Yb, V and P.

S6, with 38 atoms in the cell that was calculated:
P1; a 4.692, b 8.335, c 13.522, α 80.5, β 82.8, γ 75.4
Yb 0.502 0.892 0.161
Yb 0.025 0.885 0.662
V 0.931 0.317 0.434
V 0.427 0.324 0.928
P 0.526 0.136 0.333
P 0.024 0.132 0.833
Se 0.918 0.283 0.101
Se 0.497 0.793 0.436
Se 0.423 0.271 0.606
Se 0.986 0.792 0.936
N 0.166 0.644 0.176
N 0.583 0.632 0.675
O 0.018 0.542 0.196
O 0.636 0.080 0.231
O 0.084 0.412 0.015
O 0.405 0.796 0.321
O 0.997 0.493 0.395
O 0.040 0.803 0.168
O 0.647 0.277 0.354
O 0.188 0.184 0.341
O 0.441 0.610 0.161
O 0.174 0.108 0.099
O 0.669 0.239 0.026
O 0.626 0.984 0.418
O 0.670 0.849 0.005
O 0.329 0.605 0.686
O 0.145 0.071 0.734
O 0.586 0.402 0.520
O 0.888 0.799 0.822
O 0.491 0.499 0.884
O 0.589 0.789 0.656
O 0.145 0.274 0.854
O 0.686 0.184 0.838
O 0.807 0.523 0.681
O 0.677 0.095 0.603
O 0.172 0.227 0.532
O 0.114 0.983 0.921
O 0.177 0.850 0.503
Yb has 7 O at 2.18–2.56 Å; V has 5 O at 1.57–1.93 Å, not counting any longer bonds; P has 4 O at 1.51–1.59 Å; Se has 3 O at 1.64–1.81 Å; N has 3 O at 1.20–1.30 Å.
Volume 13.23 Å³/atom. Energy +4.4 meV/atom.
By those neighbours, the Yb polyhedra share corners with one another and form chains; no two V share an anion; no two P share an anion; no two Se share an anion; no two N share an anion. All the bonds between cations and anions together form sheets.

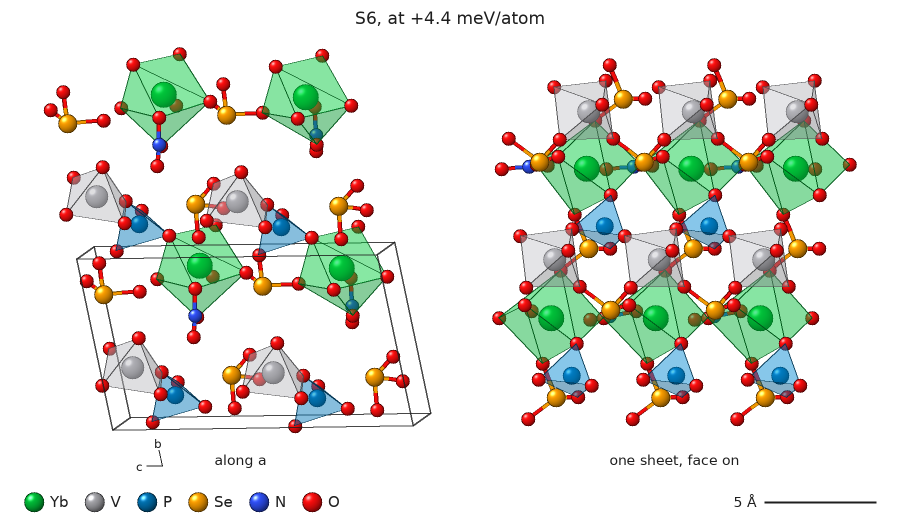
S6, at +4.4 meV/atom, seen along a (left) and as one sheet, face on (right), with its conventional cell outlined. Polyhedra are drawn round Yb, V and P.

S7, with 38 atoms in the cell that was calculated:
P1; a 5.041, b 7.276, c 14.858, α 86.3, β 89.0, γ 75.4
Yb 0.264 0.409 0.976
Yb 0.758 0.360 0.476
V 0.235 0.884 0.764
V 0.797 0.878 0.256
P 0.845 0.272 0.833
P 0.313 0.235 0.329
Se 0.344 0.048 0.569
Se 0.453 0.470 0.692
Se 0.852 0.086 0.070
Se 0.321 0.534 0.190
N 0.477 0.739 0.923
N 0.904 0.720 0.425
O 0.391 0.026 0.691
O 0.532 0.519 0.588
O 0.119 0.164 0.035
O 0.005 0.839 0.705
O 0.245 0.715 0.894
O 0.036 0.072 0.837
O 0.580 0.278 0.882
O 0.508 0.657 0.745
O 0.772 0.315 0.727
O 0.629 0.108 0.538
O 0.111 0.252 0.567
O 0.588 0.632 0.986
O 0.569 0.861 0.882
O 0.916 0.052 0.190
O 0.134 0.578 0.097
O 0.969 0.621 0.496
O 0.643 0.797 0.182
O 0.466 0.364 0.370
O 0.501 0.039 0.313
O 0.065 0.215 0.382
O 0.143 0.700 0.258
O 0.205 0.333 0.233
O 0.992 0.413 0.863
O 0.599 0.280 0.074
O 0.744 0.666 0.371
O 0.983 0.862 0.403
Yb has 6 or 7 O at 2.17–2.58 Å (uncounted ones from 2.62); V has 4 O at 1.58–1.90 Å; P has 4 O at 1.50–1.61 Å; Se has 3 O at 1.63–1.83 Å; N has 3 O at 1.22–1.31 Å.
Volume 13.85 Å³/atom. Energy +4.7 meV/atom.
By those neighbours, no two Yb share an anion; no two V share an anion; no two P share an anion; no two Se share an anion; no two N share an anion. All the bonds between cations and anions together form a three-dimensional network.

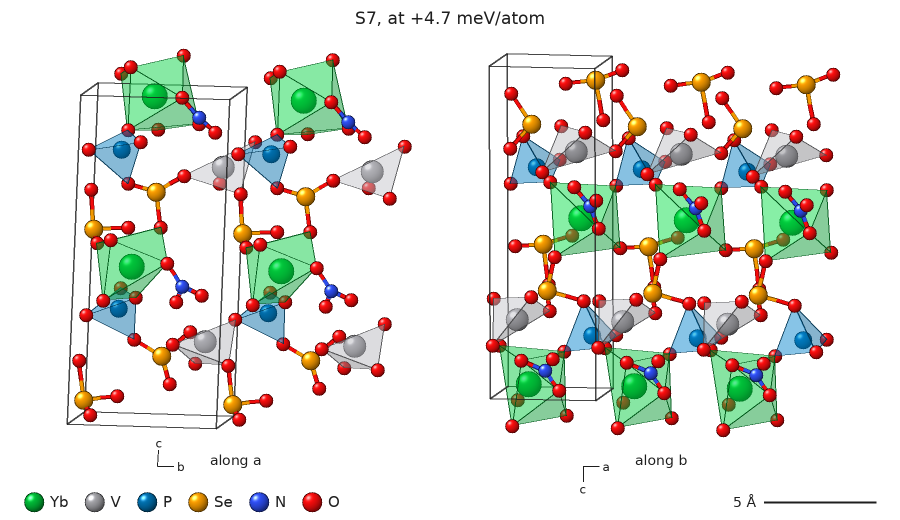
S7, at +4.7 meV/atom, seen along a (left) and along b (right), with its conventional cell outlined. Polyhedra are drawn round Yb, V and P.

S8, with 38 atoms in the cell that was calculated:
P1; a 4.954, b 10.318, c 10.869, α 106.2, β 90.5, γ 99.3
Yb 0.549 0.138 0.503
Yb 0.957 0.625 0.055
V 0.808 0.761 0.580
V 0.075 0.214 0.006
P 0.321 0.789 0.389
P 0.580 0.298 0.841
Se 0.579 0.143 0.163
Se 0.404 0.934 0.746
Se 0.498 0.586 0.828
Se 0.364 0.504 0.222
N 0.099 0.282 0.513
N 0.029 0.901 0.164
O 0.680 0.709 0.943
O 0.899 0.337 0.511
O 0.050 0.791 0.455
O 0.529 0.782 0.704
O 0.530 0.991 0.627
O 0.429 0.926 0.372
O 0.060 0.883 0.705
O 0.056 0.153 0.509
O 0.619 0.273 0.701
O 0.519 0.723 0.452
O 0.553 0.187 0.318
O 0.853 0.616 0.586
O 0.337 0.340 0.519
O 0.878 0.249 0.155
O 0.048 0.025 0.207
O 0.292 0.237 0.864
O 0.384 0.250 0.116
O 0.680 0.544 0.188
O 0.627 0.459 0.905
O 0.180 0.457 0.081
O 0.851 0.819 0.200
O 0.256 0.678 0.251
O 0.785 0.247 0.912
O 0.181 0.579 0.872
O 0.010 0.052 0.963
O 0.189 0.848 0.081
Yb has 8 O at 2.20–2.50 Å; V has 5 O at 1.56–1.94 Å, not counting any longer bonds; P has 4 O at 1.49–1.61 Å; Se has 3 O at 1.63–1.92 Å; N has 3 O at 1.22–1.31 Å.
Volume 13.84 Å³/atom. Energy +5.2 meV/atom.
By those neighbours, the Yb polyhedra share corners with one another and form isolated groups and chains; no two V share an anion; no two P share an anion; no two Se share an anion; no two N share an anion. All the bonds between cations and anions together form a three-dimensional network.

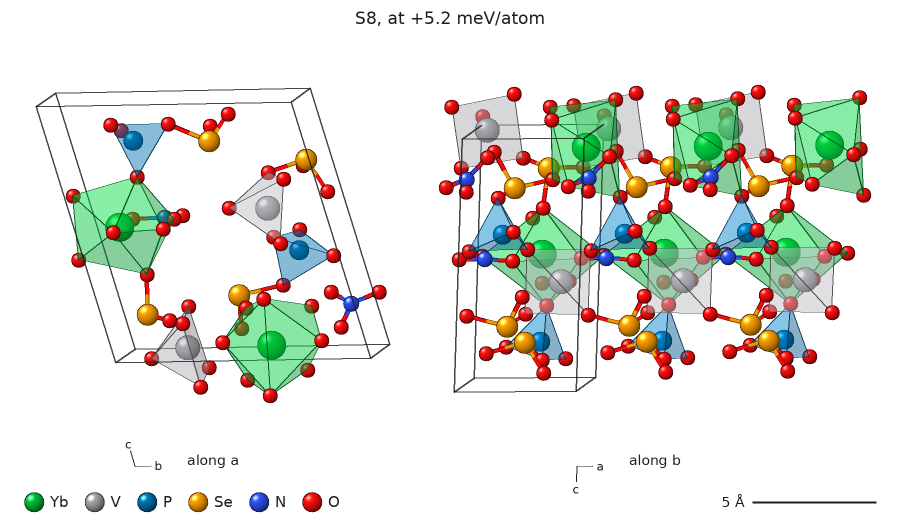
S8, at +5.2 meV/atom, seen along a (left) and along b (right), with its conventional cell outlined. Polyhedra are drawn round Yb, V and P.

S9, with 38 atoms in the cell that was calculated:
P1; a 4.963, b 10.372, c 10.834, α 107.3, β 96.0, γ 99.4
Yb 0.705 0.139 0.505
Yb 0.033 0.616 0.063
V 0.937 0.834 0.606
V 0.221 0.209 0.013
P 0.380 0.785 0.419
P 0.705 0.280 0.855
Se 0.728 0.142 0.160
Se 0.056 0.584 0.742
Se 0.493 0.843 0.816
Se 0.488 0.507 0.244
N 0.262 0.287 0.514
N 0.602 0.779 0.098
O 0.290 0.893 0.710
O 0.064 0.346 0.530
O 0.095 0.757 0.457
O 0.418 0.663 0.743
O 0.923 0.981 0.587
O 0.468 0.929 0.416
O 0.798 0.881 0.772
O 0.214 0.156 0.493
O 0.700 0.225 0.709
O 0.589 0.743 0.508
O 0.698 0.156 0.312
O 0.908 0.641 0.632
O 0.501 0.346 0.519
O 0.055 0.228 0.176
O 0.417 0.843 0.124
O 0.406 0.254 0.884
O 0.551 0.269 0.136
O 0.790 0.562 0.211
O 0.832 0.433 0.909
O 0.265 0.450 0.103
O 0.537 0.653 0.027
O 0.360 0.679 0.277
O 0.872 0.199 0.924
O 0.029 0.690 0.888
O 0.217 0.050 0.978
O 0.854 0.829 0.140
Yb has 8 O at 2.13–2.56 Å (uncounted ones from 2.64); V has 5 or 6 O at 1.58–2.09 Å, not counting any longer bonds; P has 4 O at 1.49–1.59 Å; Se has 3 O at 1.63–1.94 Å; N has 3 O at 1.23–1.28 Å.
Volume 13.64 Å³/atom. Energy +5.2 meV/atom.
By those neighbours, the Yb polyhedra share corners with one another and form chains; no two V share an anion; no two P share an anion; the Se polyhedra share corners with one another and form isolated groups; no two N share an anion. All the bonds between cations and anions together form a three-dimensional network.

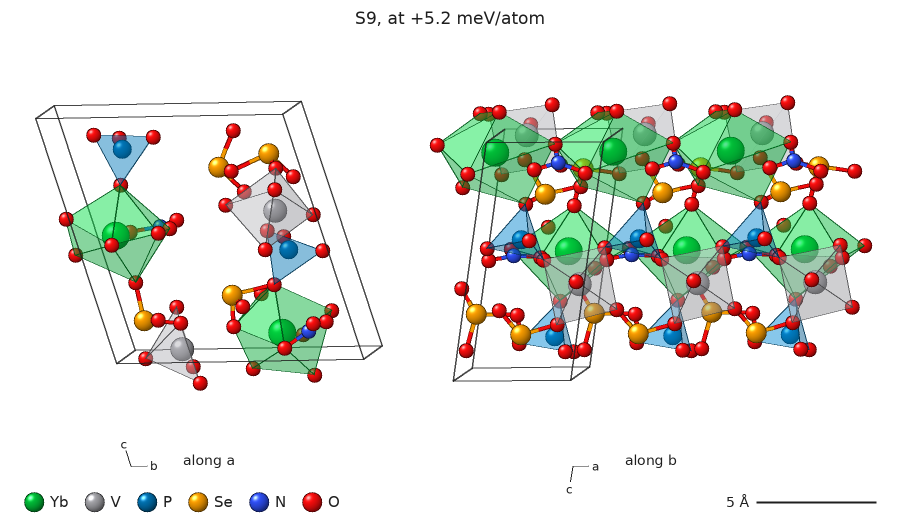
S9, at +5.2 meV/atom, seen along a (left) and along b (right), with its conventional cell outlined. Polyhedra are drawn round Yb, V and P.

S10, with 38 atoms in the cell that was calculated:
P1; a 4.839, b 10.304, c 11.019, α 104.0, β 95.7, γ 93.7
Yb 0.421 0.501 0.900
Yb 0.032 0.954 0.387
V 0.148 0.402 0.222
V 0.976 0.975 0.734
P 0.669 0.606 0.212
P 0.451 0.169 0.698
Se 0.464 0.849 0.845
Se 0.516 0.238 0.064
Se 0.604 0.201 0.432
Se 0.587 0.750 0.475
N 0.889 0.491 0.761
N 0.970 0.892 0.128
O 0.446 0.046 0.384
O 0.095 0.475 0.705
O 0.950 0.547 0.198
O 0.377 0.251 0.203
O 0.374 0.377 0.042
O 0.553 0.634 0.092
O 0.860 0.286 0.110
O 0.919 0.496 0.882
O 0.409 0.285 0.804
O 0.477 0.525 0.276
O 0.387 0.698 0.861
O 0.070 0.396 0.356
O 0.656 0.504 0.714
O 0.223 0.849 0.712
O 0.947 0.867 0.013
O 0.659 0.080 0.739
O 0.736 0.827 0.758
O 0.275 0.791 0.443
O 0.573 0.236 0.598
O 0.787 0.896 0.534
O 0.137 0.836 0.190
O 0.724 0.745 0.320
O 0.178 0.081 0.638
O 0.931 0.167 0.433
O 0.098 0.053 0.874
O 0.827 0.977 0.193
Yb has 7 or 8 O at 2.17–2.48 Å; V has 5 O at 1.57–1.97 Å, not counting any longer bonds; P has 4 O at 1.49–1.61 Å; Se has 3 O at 1.62–1.88 Å; N has 3 O at 1.21–1.31 Å.
Volume 13.90 Å³/atom. Energy +5.3 meV/atom.
By those neighbours, the Yb polyhedra share corners with one another and form isolated groups and chains; no two V share an anion; no two P share an anion; no two Se share an anion; no two N share an anion. All the bonds between cations and anions together form a three-dimensional network.

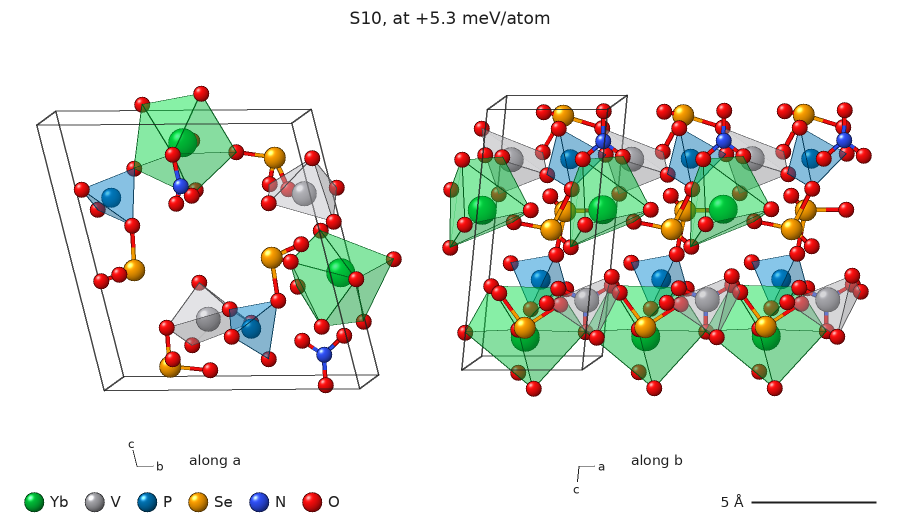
S10, at +5.3 meV/atom, seen along a (left) and along b (right), with its conventional cell outlined. Polyhedra are drawn round Yb, V and P.

S11, with 38 atoms in the cell that was calculated:
P1; a 4.882, b 10.258, c 11.095, α 73.8, β 86.8, γ 81.4
Yb 0.593 0.871 0.526
Yb 0.528 0.389 0.038
V 0.757 0.279 0.546
V 0.093 0.784 0.040
P 0.322 0.210 0.380
P 0.637 0.718 0.873
Se 0.570 0.844 0.204
Se 0.802 0.022 0.741
Se 0.362 0.248 0.803
Se 0.029 0.478 0.229
N 0.138 0.720 0.568
N 0.044 0.208 0.073
O 0.515 0.067 0.831
O 0.375 0.661 0.584
O 0.502 0.298 0.424
O 0.430 0.305 0.649
O 0.658 0.049 0.601
O 0.460 0.070 0.379
O 0.936 0.175 0.698
O 0.101 0.855 0.534
O 0.593 0.800 0.737
O 0.047 0.204 0.452
O 0.624 0.797 0.358
O 0.846 0.425 0.521
O 0.930 0.664 0.580
O 0.287 0.770 0.197
O 0.259 0.129 0.087
O 0.924 0.737 0.911
O 0.817 0.722 0.158
O 0.744 0.440 0.188
O 0.607 0.569 0.898
O 0.204 0.544 0.098
O 0.046 0.334 0.009
O 0.253 0.301 0.241
O 0.424 0.786 0.954
O 0.588 0.304 0.872
O 0.983 0.943 0.004
O 0.816 0.176 0.120
Yb has 6 or 8 O at 2.12–2.53 Å (uncounted ones from 2.56); V has 5 O at 1.57–1.98 Å, not counting any longer bonds; P has 4 O at 1.49–1.59 Å; Se has 3 O at 1.63–1.94 Å; N has 3 O at 1.22–1.31 Å.
Volume 13.88 Å³/atom. Energy +5.4 meV/atom.
By those neighbours, the Yb polyhedra share corners with one another and form isolated groups and chains; no two V share an anion; no two P share an anion; the Se polyhedra share corners with one another and form isolated groups; no two N share an anion. All the bonds between cations and anions together form a three-dimensional network.

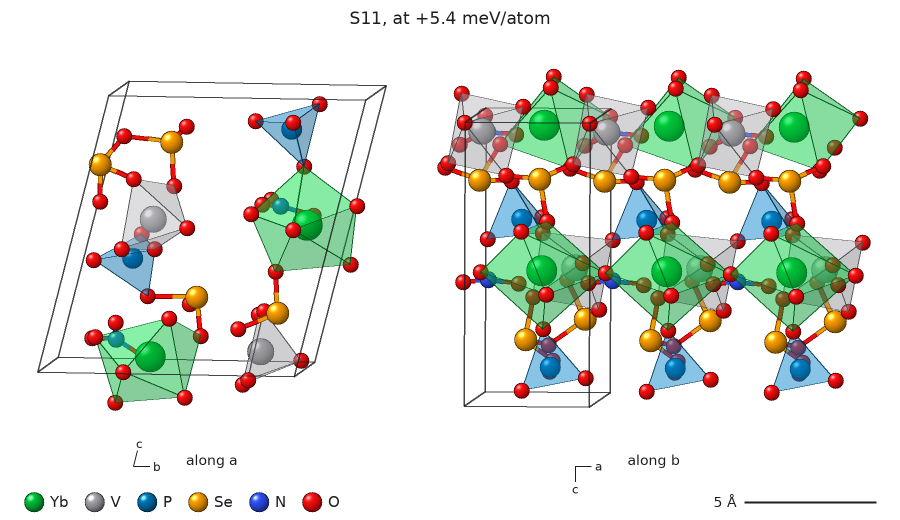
S11, at +5.4 meV/atom, seen along a (left) and along b (right), with its conventional cell outlined. Polyhedra are drawn round Yb, V and P.

S12, with 19 atoms in the cell that was calculated:
P1; a 4.689, b 6.879, c 8.334, α 76.2, β 76.3, γ 77.9
Yb 0.446 0.341 0.890
V 0.386 0.843 0.322
P 0.043 0.663 0.133
Se 0.758 0.192 0.282
Se 0.273 0.895 0.794
N 0.967 0.355 0.629
O 0.182 0.350 0.518
O 0.077 0.466 0.074
O 0.570 0.009 0.412
O 0.479 0.668 0.802
O 0.215 0.743 0.498
O 0.985 0.358 0.782
O 0.782 0.694 0.276
O 0.331 0.675 0.182
O 0.710 0.352 0.610
O 0.657 0.199 0.104
O 0.118 0.047 0.239
O 0.989 0.846 0.981
O 0.461 0.029 0.859
Yb has 7 O at 2.17–2.50 Å; V has 5 O at 1.57–1.93 Å, not counting any longer bonds; P has 4 O at 1.51–1.58 Å; Se has 3 O at 1.65–1.81 Å; N has 3 O at 1.20–1.30 Å.
Volume 13.18 Å³/atom. Energy +5.6 meV/atom.
By those neighbours, the Yb polyhedra share corners with one another and form chains; no two V share an anion; no two P share an anion; no two Se share an anion; no two N share an anion. All the bonds between cations and anions together form sheets.

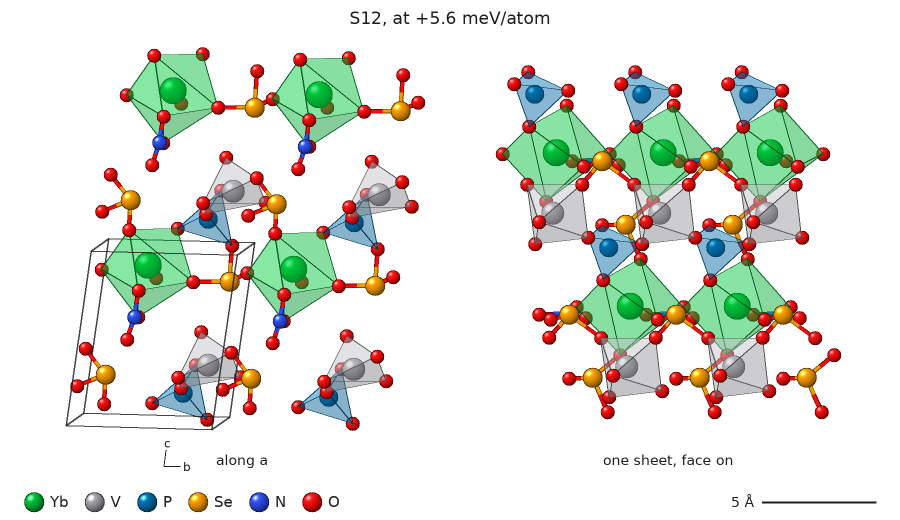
S12, at +5.6 meV/atom, seen along a (left) and as one sheet, face on (right), with its conventional cell outlined. Polyhedra are drawn round Yb, V and P.

S13, with 57 atoms in the cell that was calculated:
P1; a 4.688, b 9.762, c 16.685, α 95.8, β 92.6, γ 95.8
Yb 0.484 0.815 0.071
Yb 0.157 0.484 0.405
Yb 0.818 0.153 0.740
V 0.606 0.259 0.062
V 0.272 0.929 0.391
V 0.937 0.596 0.727
P 0.053 0.202 0.935
P 0.716 0.867 0.265
P 0.383 0.536 0.600
Se 0.457 0.453 0.828
Se 0.495 0.569 0.223
Se 0.127 0.114 0.162
Se 0.162 0.239 0.557
Se 0.792 0.785 0.493
Se 0.843 0.904 0.891
N 0.009 0.636 0.995
N 0.555 0.306 0.329
N 0.338 0.975 0.663
O 0.814 0.550 0.970
O 0.093 0.232 0.849
O 0.675 0.597 0.812
O 0.370 0.647 0.147
O 0.772 0.403 0.093
O 0.966 0.744 0.043
O 0.271 0.284 0.996
O 0.748 0.227 0.957
O 0.265 0.630 0.977
O 0.598 0.336 0.768
O 0.154 0.472 0.764
O 0.741 0.708 0.274
O 0.585 0.898 0.956
O 0.287 0.282 0.327
O 0.763 0.892 0.179
O 0.346 0.258 0.149
O 0.026 0.320 0.484
O 0.436 0.075 0.421
O 0.656 0.423 0.370
O 0.935 0.949 0.325
O 0.413 0.897 0.286
O 0.711 0.231 0.296
O 0.268 0.999 0.101
O 0.825 0.135 0.099
O 0.415 0.378 0.607
O 0.234 0.565 0.287
O 0.139 0.894 0.637
O 0.426 0.564 0.513
O 0.012 0.929 0.477
O 0.713 0.981 0.816
O 0.103 0.740 0.757
O 0.299 0.082 0.713
O 0.602 0.619 0.660
O 0.079 0.563 0.621
O 0.593 0.967 0.646
O 0.932 0.667 0.434
O 0.490 0.806 0.429
O 0.089 0.044 0.942
O 0.913 0.233 0.624
Yb has 7 O at 2.17–2.55 Å; V has 5 O at 1.57–1.93 Å, not counting any longer bonds; P has 4 O at 1.51–1.59 Å; Se has 3 O at 1.64–1.81 Å; N has 3 O at 1.20–1.30 Å.
Volume 13.24 Å³/atom. Energy +5.7 meV/atom.
By those neighbours, the Yb polyhedra share corners with one another and form chains; no two V share an anion; no two P share an anion; no two Se share an anion; no two N share an anion. All the bonds between cations and anions together form sheets.

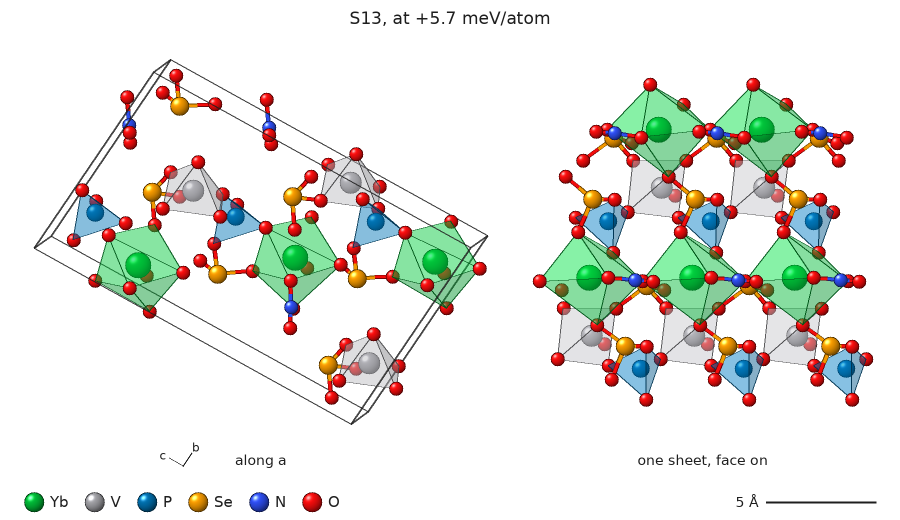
S13, at +5.7 meV/atom, seen along a (left) and as one sheet, face on (right), with its conventional cell outlined. Polyhedra are drawn round Yb, V and P.

S14, with 38 atoms in the cell that was calculated:
P1; a 4.954, b 10.609, c 10.856, α 70.5, β 86.0, γ 77.5
Yb 0.577 0.877 0.498
Yb 0.554 0.408 0.046
V 0.747 0.178 0.596
V 0.044 0.806 0.011
P 0.258 0.228 0.408
P 0.603 0.745 0.850
Se 0.501 0.869 0.160
Se 0.786 0.423 0.733
Se 0.232 0.155 0.808
Se 0.018 0.510 0.232
N 0.143 0.726 0.522
N 0.127 0.250 0.081
O 0.558 0.125 0.763
O 0.384 0.666 0.543
O 0.425 0.266 0.501
O 0.152 0.334 0.750
O 0.760 0.035 0.571
O 0.368 0.088 0.401
O 0.075 0.115 0.697
O 0.088 0.857 0.488
O 0.550 0.804 0.704
O 0.955 0.257 0.445
O 0.576 0.844 0.313
O 0.694 0.366 0.622
O 0.945 0.669 0.531
O 0.242 0.785 0.175
O 0.368 0.184 0.102
O 0.884 0.769 0.879
O 0.772 0.745 0.130
O 0.755 0.461 0.194
O 0.599 0.594 0.900
O 0.194 0.569 0.095
O 0.090 0.375 0.012
O 0.276 0.338 0.268
O 0.376 0.823 0.920
O 0.664 0.334 0.875
O 0.916 0.964 0.980
O 0.921 0.201 0.126
Yb has 6 or 8 O at 2.12–2.50 Å (uncounted ones from 2.60); V has 5 or 6 O at 1.58–2.07 Å, not counting any longer bonds; P has 4 O at 1.49–1.59 Å; Se has 3 O at 1.63–1.92 Å; N has 3 O at 1.23–1.29 Å.
Volume 13.82 Å³/atom. Energy +5.9 meV/atom.
By those neighbours, the Yb polyhedra share corners with one another and form isolated groups and chains; no two V share an anion; no two P share an anion; the Se polyhedra share corners with one another and form isolated groups; no two N share an anion. All the bonds between cations and anions together form a three-dimensional network.

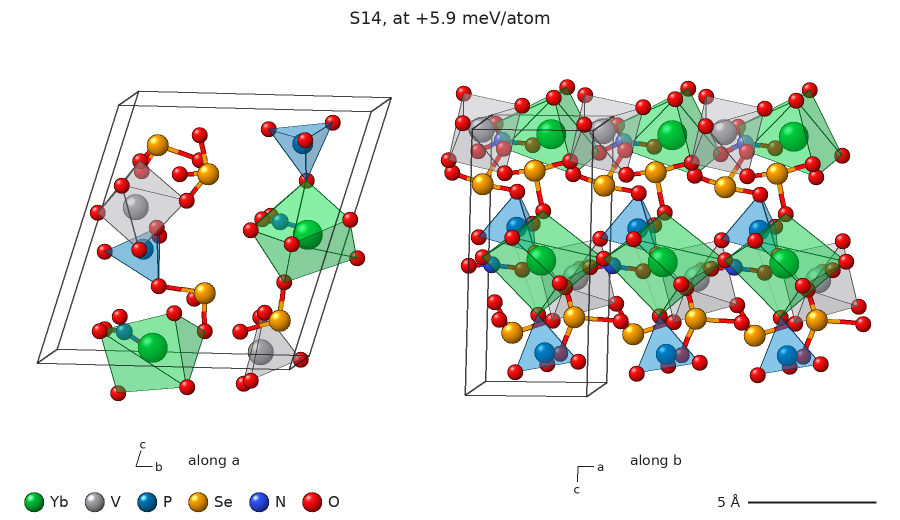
S14, at +5.9 meV/atom, seen along a (left) and along b (right), with its conventional cell outlined. Polyhedra are drawn round Yb, V and P.

S15, with 19 atoms in the cell that was calculated:
P1; a 5.122, b 6.989, c 7.083, α 86.2, β 76.8, γ 68.6
Yb 0.292 0.125 0.246
V 0.564 0.740 0.909
P 0.093 0.878 0.660
Se 0.999 0.685 0.218
Se 0.214 0.227 0.753
N 0.687 0.356 0.356
O 0.875 0.358 0.443
O 0.119 0.922 0.449
O 0.134 0.460 0.103
O 0.421 0.132 0.540
O 0.668 0.500 0.935
O 0.762 0.214 0.229
O 0.896 0.760 0.738
O 0.389 0.756 0.704
O 0.445 0.484 0.392
O 0.689 0.819 0.130
O 0.205 0.820 0.084
O 0.967 0.090 0.779
O 0.400 0.089 0.914
Yb has 7 O at 2.22–2.58 Å (uncounted ones from 2.68); V has 5 O at 1.57–2.00 Å, not counting any longer bonds; P has 4 O at 1.49–1.59 Å; Se has 3 O at 1.65–1.82 Å; N has 3 O at 1.21–1.27 Å.
Volume 12.09 Å³/atom. Energy +6.0 meV/atom.
By those neighbours, no two Yb share an anion; no two V share an anion; no two P share an anion; no two Se share an anion; no two N share an anion. All the bonds between cations and anions together form a three-dimensional network.

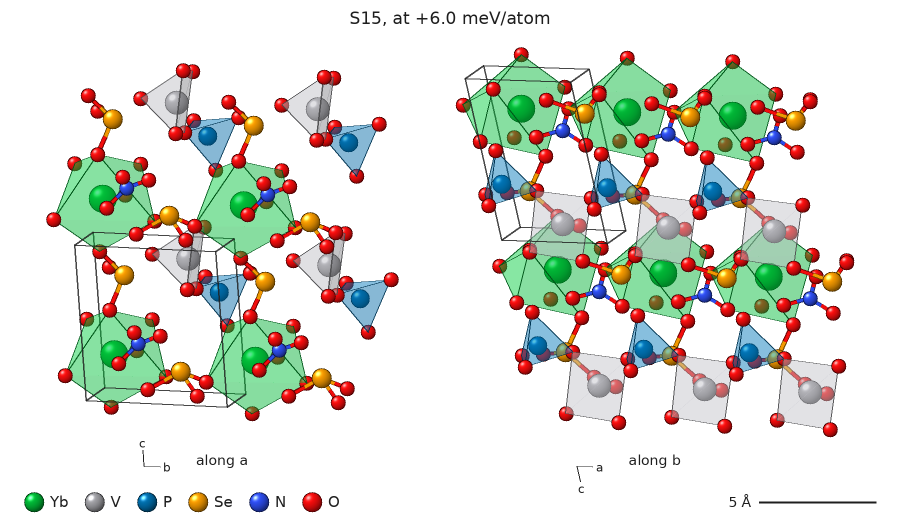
S15, at +6.0 meV/atom, seen along a (left) and along b (right), with its conventional cell outlined. Polyhedra are drawn round Yb, V and P.

S16, with 38 atoms in the cell that was calculated:
P1; a 4.973, b 10.414, c 10.698, α 103.6, β 97.1, γ 99.7
Yb 0.483 0.130 0.506
Yb 0.939 0.626 0.052
V 0.937 0.749 0.589
V 0.041 0.223 0.011
P 0.382 0.781 0.393
P 0.500 0.301 0.841
Se 0.568 0.144 0.164
Se 0.520 0.924 0.758
Se 0.422 0.582 0.817
Se 0.391 0.505 0.225
N 0.036 0.265 0.509
N 0.009 0.896 0.163
O 0.649 0.707 0.922
O 0.860 0.331 0.537
O 0.156 0.720 0.460
O 0.813 0.873 0.708
O 0.416 0.993 0.642
O 0.376 0.920 0.381
O 0.277 0.776 0.714
O 0.988 0.140 0.513
O 0.509 0.271 0.698
O 0.663 0.764 0.454
O 0.569 0.174 0.320
O 0.805 0.607 0.603
O 0.256 0.309 0.478
O 0.873 0.246 0.163
O 0.027 0.017 0.207
O 0.210 0.257 0.867
O 0.371 0.259 0.123
O 0.694 0.538 0.184
O 0.585 0.461 0.899
O 0.160 0.458 0.086
O 0.838 0.810 0.195
O 0.312 0.680 0.249
O 0.705 0.243 0.917
O 0.132 0.578 0.875
O 0.990 0.063 0.966
O 0.161 0.850 0.084
Yb has 8 O at 2.20–2.51 Å; V has 5 O at 1.57–1.95 Å, not counting any longer bonds; P has 4 O at 1.49–1.60 Å; Se has 3 O at 1.63–1.92 Å; N has 3 O at 1.22–1.30 Å.
Volume 13.76 Å³/atom. Energy +6.4 meV/atom.
By those neighbours, the Yb polyhedra share corners with one another and form isolated groups and chains; no two V share an anion; no two P share an anion; no two Se share an anion; no two N share an anion. All the bonds between cations and anions together form a three-dimensional network.

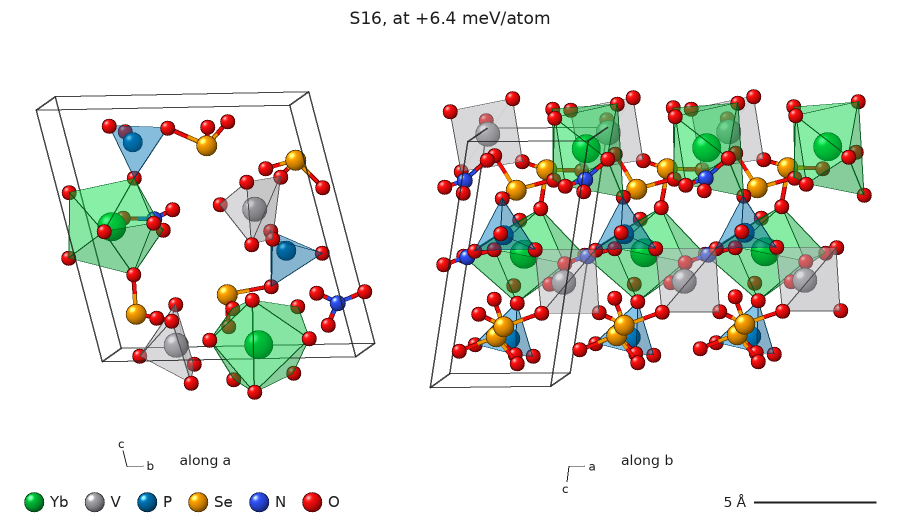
S16, at +6.4 meV/atom, seen along a (left) and along b (right), with its conventional cell outlined. Polyhedra are drawn round Yb, V and P.

S17, with 38 atoms in the cell that was calculated:
P1; a 4.982, b 10.345, c 10.823, α 71.1, β 87.7, γ 80.7
Yb 0.568 0.868 0.501
Yb 0.541 0.393 0.065
V 0.770 0.170 0.605
V 0.073 0.800 0.011
P 0.270 0.223 0.419
P 0.614 0.730 0.854
Se 0.545 0.869 0.157
Se 0.526 0.417 0.743
Se 0.267 0.159 0.809
Se 0.034 0.505 0.240
N 0.120 0.717 0.513
N 0.085 0.228 0.101
O 0.583 0.106 0.770
O 0.359 0.660 0.517
O 0.459 0.261 0.507
O 0.228 0.340 0.729
O 0.772 0.028 0.575
O 0.353 0.079 0.416
O 0.096 0.111 0.705
O 0.078 0.848 0.493
O 0.560 0.781 0.709
O 0.979 0.259 0.460
O 0.614 0.853 0.309
O 0.736 0.354 0.648
O 0.922 0.656 0.527
O 0.279 0.783 0.174
O 0.312 0.157 0.125
O 0.895 0.759 0.882
O 0.803 0.740 0.134
O 0.764 0.451 0.208
O 0.600 0.577 0.912
O 0.201 0.561 0.100
O 0.068 0.354 0.028
O 0.283 0.331 0.278
O 0.398 0.813 0.920
O 0.611 0.315 0.895
O 0.964 0.960 0.978
O 0.871 0.184 0.146
Yb has 7 or 8 O at 2.13–2.53 Å (uncounted ones from 2.63); V has 5 or 6 O at 1.58–2.08 Å, not counting any longer bonds; P has 4 O at 1.49–1.59 Å; Se has 3 O at 1.63–1.95 Å; N has 3 O at 1.23–1.28 Å.
Volume 13.71 Å³/atom. Energy +6.4 meV/atom.
By those neighbours, the Yb polyhedra share corners with one another and form isolated groups and chains; no two V share an anion; no two P share an anion; the Se polyhedra share corners with one another and form isolated groups; no two N share an anion. All the bonds between cations and anions together form a three-dimensional network.

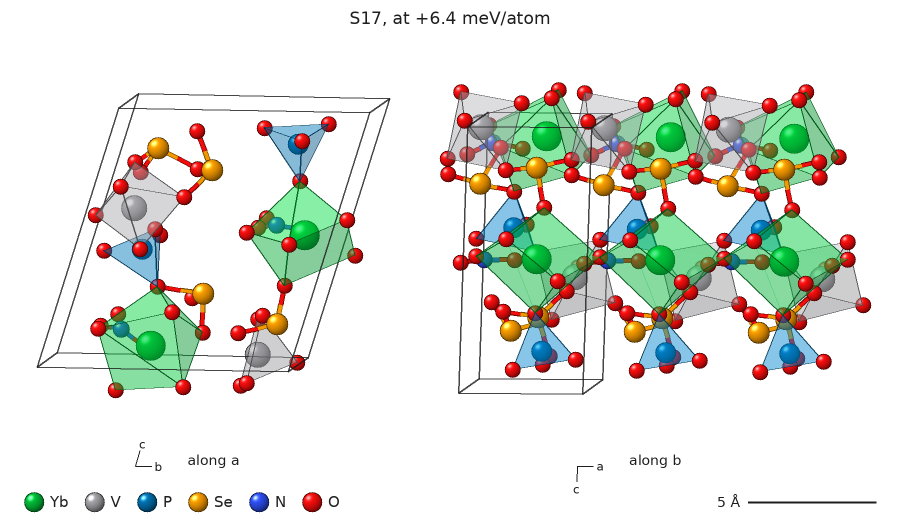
S17, at +6.4 meV/atom, seen along a (left) and along b (right), with its conventional cell outlined. Polyhedra are drawn round Yb, V and P.

S18, with 19 atoms in the cell that was calculated:
P1; a 5.403, b 6.907, c 8.107, α 69.9, β 78.7, γ 87.8
Yb 0.794 0.950 0.744
V 0.414 0.474 0.169
P 0.361 0.008 0.442
Se 0.736 0.837 0.214
Se 0.297 0.581 0.829
N 0.851 0.379 0.657
O 0.419 0.859 0.326
O 0.684 0.598 0.211
O 0.863 0.567 0.614
O 0.259 0.369 0.024
O 0.051 0.719 0.869
O 0.081 0.006 0.496
O 0.505 0.933 0.592
O 0.512 0.677 0.922
O 0.720 0.993 0.013
O 0.654 0.287 0.652
O 0.029 0.266 0.709
O 0.478 0.218 0.310
O 0.178 0.555 0.270
Yb has 7 O at 2.19–2.47 Å; V has 5 O at 1.57–1.99 Å, not counting any longer bonds; P has 4 O at 1.49–1.60 Å; Se has 3 O at 1.63–1.80 Å; N has 3 O at 1.22–1.27 Å.
Volume 14.65 Å³/atom. Energy +6.7 meV/atom.
By those neighbours, no two Yb share an anion; no two V share an anion; no two P share an anion; no two Se share an anion; no two N share an anion. All the bonds between cations and anions together form a three-dimensional network.

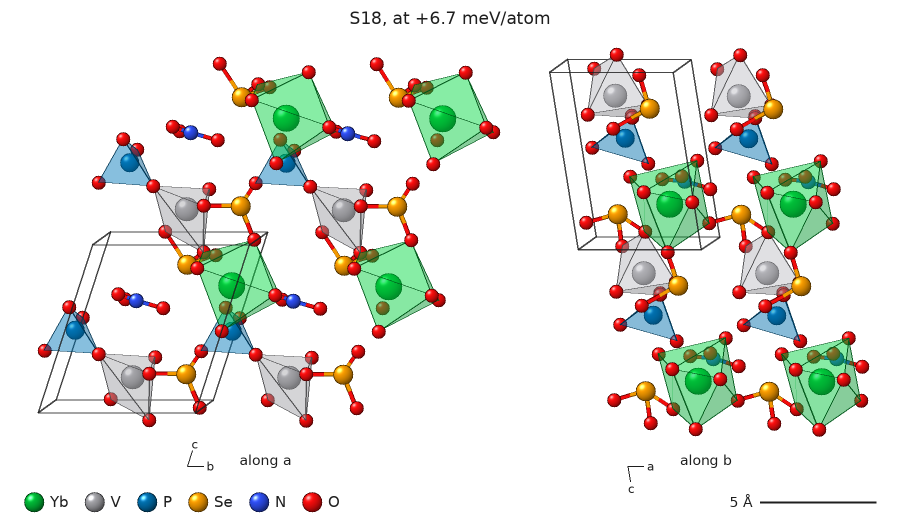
S18, at +6.7 meV/atom, seen along a (left) and along b (right), with its conventional cell outlined. Polyhedra are drawn round Yb, V and P.

S19, with 19 atoms in the cell that was calculated:
P1; a 5.383, b 6.925, c 7.993, α 69.4, β 83.8, γ 85.8
Yb 0.793 0.964 0.741
V 0.540 0.450 0.145
P 0.313 0.054 0.435
Se 0.692 0.879 0.219
Se 0.316 0.602 0.821
N 0.871 0.382 0.663
O 0.380 0.953 0.283
O 0.783 0.311 0.137
O 0.898 0.568 0.621
O 0.308 0.385 0.013
O 0.087 0.746 0.876
O 0.043 0.014 0.495
O 0.491 0.956 0.579
O 0.565 0.677 0.908
O 0.692 0.001 0.004
O 0.668 0.313 0.642
O 0.041 0.250 0.728
O 0.355 0.288 0.346
O 0.627 0.633 0.249
Yb has 7 O at 2.19–2.44 Å; V has 5 O at 1.57–1.99 Å, not counting any longer bonds; P has 4 O at 1.49–1.60 Å; Se has 3 O at 1.62–1.80 Å; N has 3 O at 1.22–1.27 Å.
Volume 14.58 Å³/atom. Energy +6.9 meV/atom.
By those neighbours, no two Yb share an anion; no two V share an anion; no two P share an anion; no two Se share an anion; no two N share an anion. All the bonds between cations and anions together form a three-dimensional network.

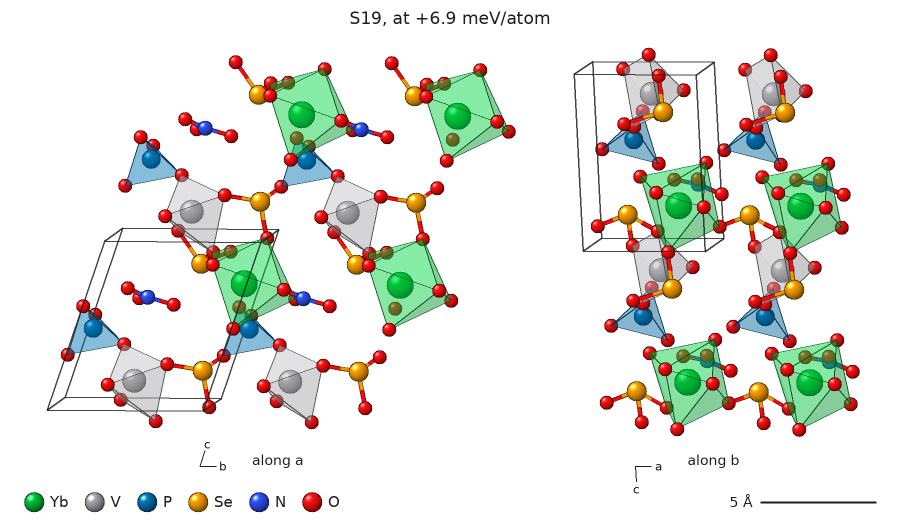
S19, at +6.9 meV/atom, seen along a (left) and along b (right), with its conventional cell outlined. Polyhedra are drawn round Yb, V and P.

S20, with 38 atoms in the cell that was calculated:
P1; a 4.984, b 10.479, c 10.609, α 104.1, β 95.1, γ 100.0
Yb 0.483 0.131 0.507
Yb 0.938 0.624 0.054
V 0.915 0.749 0.590
V 0.035 0.225 0.012
P 0.372 0.784 0.393
P 0.548 0.300 0.842
Se 0.532 0.147 0.162
Se 0.493 0.923 0.759
Se 0.428 0.576 0.820
Se 0.385 0.510 0.230
N 0.034 0.261 0.510
N 0.014 0.895 0.163
O 0.639 0.702 0.928
O 0.861 0.329 0.541
O 0.128 0.727 0.455
O 0.790 0.869 0.715
O 0.421 0.998 0.643
O 0.378 0.923 0.379
O 0.251 0.776 0.709
O 0.986 0.138 0.515
O 0.467 0.274 0.698
O 0.636 0.765 0.460
O 0.607 0.170 0.320
O 0.789 0.605 0.601
O 0.252 0.304 0.473
O 0.800 0.263 0.131
O 0.038 0.016 0.208
O 0.340 0.228 0.910
O 0.307 0.253 0.161
O 0.695 0.537 0.190
O 0.580 0.458 0.904
O 0.172 0.461 0.088
O 0.846 0.811 0.199
O 0.316 0.684 0.248
O 0.832 0.272 0.876
O 0.127 0.571 0.871
O 0.943 0.067 0.970
O 0.158 0.847 0.077
Yb has 8 O at 2.21–2.54 Å; V has 5 O at 1.57–1.95 Å, not counting any longer bonds; P has 4 O at 1.49–1.61 Å; Se has 3 O at 1.63–1.90 Å; N has 3 O at 1.22–1.29 Å.
Volume 13.79 Å³/atom. Energy +7.1 meV/atom.
By those neighbours, the Yb polyhedra share corners with one another and form isolated groups and chains; no two V share an anion; no two P share an anion; no two Se share an anion; no two N share an anion. All the bonds between cations and anions together form a three-dimensional network.

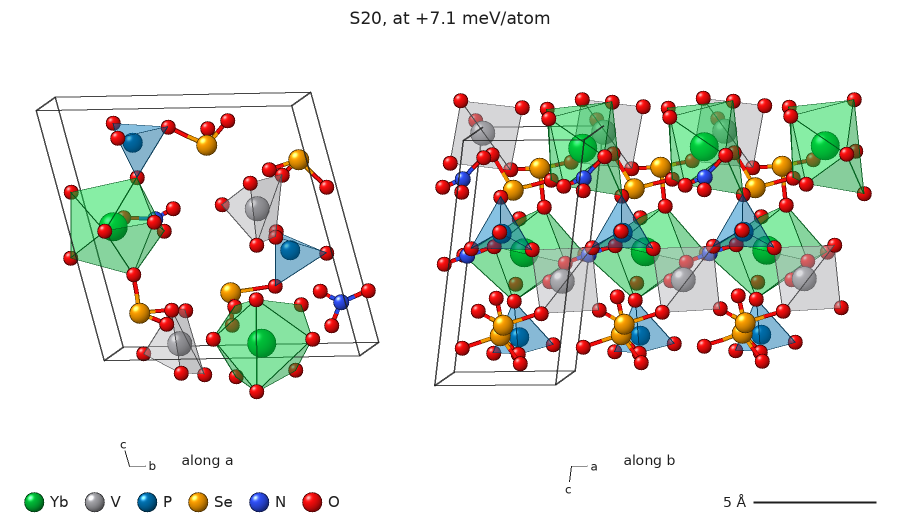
S20, at +7.1 meV/atom, seen along a (left) and along b (right), with its conventional cell outlined. Polyhedra are drawn round Yb, V and P.

S21, with 19 atoms in the cell that was calculated:
P1; a 4.706, b 6.856, c 8.330, α 94.7, β 103.6, γ 102.7
Yb 0.660 0.323 0.116
V 0.363 0.863 0.682
P 0.853 0.666 0.868
Se 0.028 0.207 0.726
Se 0.923 0.874 0.212
N 0.301 0.349 0.350
O 0.141 0.384 0.438
O 0.863 0.464 0.927
O 0.109 0.036 0.594
O 0.718 0.645 0.210
O 0.390 0.779 0.507
O 0.197 0.332 0.190
O 0.001 0.709 0.728
O 0.525 0.680 0.818
O 0.560 0.327 0.400
O 0.278 0.198 0.898
O 0.702 0.057 0.768
O 0.031 0.840 0.019
O 0.673 0.010 0.160
Yb has 7 O at 2.19–2.52 Å; V has 5 O at 1.57–1.93 Å, not counting any longer bonds; P has 4 O at 1.51–1.59 Å; Se has 3 O at 1.65–1.81 Å; N has 3 O at 1.21–1.30 Å.
Volume 13.28 Å³/atom. Energy +7.2 meV/atom.

S22, with 19 atoms in the cell that was calculated:
P1; a 6.121, b 6.878, c 6.968, α 75.2, β 71.8, γ 83.6
Yb 0.148 0.137 0.487
V 0.865 0.629 0.630
P 0.598 0.788 0.281
Se 0.068 0.761 0.979
Se 0.545 0.439 0.085
N 0.669 0.209 0.536
O 0.468 0.671 0.185
O 0.444 0.954 0.352
O 0.725 0.141 0.698
O 0.988 0.845 0.507
O 0.172 0.953 0.791
O 0.561 0.557 0.837
O 0.285 0.352 0.171
O 0.688 0.637 0.440
O 0.043 0.446 0.564
O 0.807 0.894 0.098
O 0.945 0.614 0.887
O 0.826 0.231 0.365
O 0.467 0.261 0.539
Yb has 8 O at 2.18–2.55 Å; V has 5 O at 1.63–1.99 Å, not counting any longer bonds; P has 4 O at 1.48–1.58 Å; Se has 3 O at 1.63–1.86 Å; N has 3 O at 1.24–1.26 Å.
Volume 14.17 Å³/atom. Energy +7.3 meV/atom.

S23, with 19 atoms in the cell that was calculated:
P1; a 4.536, b 6.906, c 8.259, α 87.8, β 79.6, γ 76.6
Yb 0.531 0.383 0.925
V 0.343 0.821 0.320
P 0.934 0.627 0.134
Se 0.718 0.171 0.326
Se 0.733 0.860 0.836
N 0.131 0.347 0.627
O 0.309 0.426 0.687
O 0.985 0.460 0.011
O 0.559 0.979 0.409
O 0.533 0.692 0.822
O 0.145 0.764 0.483
O 0.935 0.269 0.720
O 0.721 0.609 0.295
O 0.256 0.641 0.157
O 0.146 0.343 0.478
O 0.576 0.225 0.157
O 0.086 0.024 0.240
O 0.759 0.827 0.061
O 0.483 0.074 0.861
Yb has 8 O at 2.19–2.60 Å; V has 5 O at 1.56–2.02 Å, not counting any longer bonds; P has 4 O at 1.52–1.58 Å; Se has 3 O at 1.64–1.89 Å; N has 3 O at 1.22–1.27 Å.
Volume 13.03 Å³/atom. Energy +7.8 meV/atom.

S24, with 19 atoms in the cell that was calculated:
P1; a 4.679, b 7.332, c 8.035, α 94.6, β 101.9, γ 100.0
Yb 0.683 0.038 0.247
V 0.275 0.736 0.860
P 0.782 0.941 0.675
Se 0.860 0.654 0.156
Se 0.163 0.215 0.970
N 0.301 0.353 0.375
O 0.496 0.300 0.301
O 0.644 0.956 0.494
O 0.046 0.856 0.265
O 0.982 0.142 0.750
O 0.328 0.550 0.770
O 0.116 0.232 0.418
O 0.564 0.906 0.790
O 0.980 0.795 0.689
O 0.301 0.519 0.398
O 0.543 0.750 0.082
O 0.975 0.627 0.970
O 0.883 0.213 0.066
O 0.282 0.018 0.018
Yb has 7 O at 2.15–2.36 Å; V has 5 O at 1.57–1.94 Å, not counting any longer bonds; P has 4 O at 1.49–1.59 Å; Se has 3 O at 1.65–1.79 Å; N has 3 O at 1.22–1.28 Å.
Volume 13.88 Å³/atom. Energy +7.8 meV/atom.

S25, with 38 atoms in the cell that was calculated:
P1; a 5.103, b 7.138, c 14.874, α 92.7, β 91.1, γ 103.1
Yb 0.457 0.394 0.024
Yb 0.041 0.366 0.527
V 0.546 0.883 0.240
V 0.135 0.862 0.736
P 0.924 0.270 0.170
P 0.518 0.254 0.671
Se 0.429 0.039 0.435
Se 0.291 0.472 0.310
Se 0.071 0.047 0.933
Se 0.824 0.481 0.823
N 0.323 0.750 0.077
N 0.899 0.732 0.575
O 0.413 0.039 0.312
O 0.227 0.532 0.414
O 0.029 0.270 0.953
O 0.761 0.816 0.301
O 0.535 0.709 0.113
O 0.758 0.063 0.168
O 0.205 0.286 0.137
O 0.256 0.669 0.256
O 0.963 0.336 0.276
O 0.147 0.107 0.456
O 0.661 0.240 0.452
O 0.226 0.654 0.008
O 0.230 0.876 0.114
O 0.049 0.037 0.812
O 0.683 0.544 0.914
O 0.795 0.631 0.509
O 0.338 0.776 0.793
O 0.375 0.377 0.619
O 0.360 0.044 0.667
O 0.807 0.274 0.645
O 0.820 0.671 0.757
O 0.527 0.324 0.775
O 0.772 0.397 0.124
O 0.403 0.096 0.956
O 0.107 0.686 0.613
O 0.823 0.869 0.609
Yb has 7 O at 2.15–2.52 Å; V has 4 or 5 O at 1.57–2.16 Å (uncounted ones from 2.20); P has 4 O at 1.50–1.62 Å; Se has 3 O at 1.64–1.83 Å; N has 3 O at 1.22–1.31 Å.
Volume 13.86 Å³/atom. Energy +8.2 meV/atom.

S26, with 38 atoms in the cell that was calculated:
P1; a 4.672, b 8.104, c 14.869, α 90.9, β 97.3, γ 103.8
Yb 0.276 0.758 0.982
Yb 0.274 0.753 0.481
V 0.711 0.127 0.623
V 0.712 0.132 0.124
P 0.252 0.320 0.523
P 0.253 0.325 0.024
Se 0.106 0.829 0.673
Se 0.851 0.041 0.895
Se 0.107 0.833 0.173
Se 0.849 0.037 0.395
N 0.671 0.633 0.832
N 0.671 0.630 0.332
O 0.488 0.718 0.853
O 0.337 0.508 0.516
O 0.934 0.702 0.585
O 0.051 0.254 0.930
O 0.644 0.214 0.710
O 0.849 0.596 0.895
O 0.515 0.239 0.531
O 0.071 0.265 0.601
O 0.670 0.593 0.753
O 0.368 0.939 0.605
O 0.910 0.975 0.688
O 0.126 0.946 0.891
O 0.723 0.972 0.992
O 0.484 0.713 0.352
O 0.338 0.512 0.017
O 0.934 0.707 0.085
O 0.050 0.249 0.430
O 0.644 0.218 0.211
O 0.845 0.592 0.395
O 0.515 0.243 0.032
O 0.072 0.270 0.102
O 0.676 0.593 0.253
O 0.370 0.943 0.106
O 0.912 0.980 0.189
O 0.123 0.941 0.390
O 0.722 0.967 0.491
Yb has 7 O at 2.14–2.36 Å; V has 5 O at 1.57–1.92 Å, not counting any longer bonds; P has 4 O at 1.48–1.59 Å; Se has 3 O at 1.65–1.79 Å; N has 3 O at 1.22–1.28 Å.
Volume 14.25 Å³/atom. Energy +8.4 meV/atom.

S27, with 19 atoms in the cell that was calculated:
P1; a 4.680, b 7.411, c 8.109, α 92.2, β 103.7, γ 98.1
Yb 0.724 0.039 0.247
V 0.285 0.751 0.867
P 0.752 0.951 0.678
Se 0.887 0.654 0.164
Se 0.158 0.211 0.966
N 0.330 0.341 0.371
O 0.521 0.298 0.293
O 0.664 0.965 0.491
O 0.066 0.835 0.290
O 0.958 0.140 0.753
O 0.349 0.574 0.778
O 0.156 0.216 0.412
O 0.492 0.933 0.761
O 0.930 0.795 0.727
O 0.322 0.502 0.402
O 0.621 0.785 0.059
O 0.073 0.621 0.013
O 0.884 0.218 0.062
O 0.281 0.017 0.030
Yb has 7 O at 2.14–2.36 Å; V has 5 O at 1.57–1.92 Å, not counting any longer bonds; P has 4 O at 1.48–1.59 Å; Se has 3 O at 1.65–1.78 Å; N has 3 O at 1.22–1.28 Å.
Volume 14.20 Å³/atom. Energy +8.4 meV/atom.

The lowest state's formation energy from the elements is -1.683 eV per atom. It lies at +38.4 meV/atom against the lowest mixture of the competing phases that were tried. At 0 K in this potential, YbVPSe2NO13 is unstable against decomposition into VN3O10, YbPO4, V2Se3O11 and SeO2. In this potential, at 100 K YbVPSe2NO13 is unstable, and would split into SeO2, V2Se3O11, VN3O10 and YbPO4; at 200, 300 and 450 K it is unstable, and would split into SeO2, V2Se3O11, YbPO4, N2 gas and O2 gas; at 600 K it is unstable, and would split into V2Se3O11, YbPO4, N2 gas, O2 gas and SeO2 gas; at 750 and 900 K it is unstable, and would split into V2O5, YbPO4, N2 gas, O2 gas and SeO2 gas.
